# The orderings of BaReMo5 on framework F2

BaReMo5 is treated as an alloy, with no charges. This lists ways in which its elements can be arranged on one framework, each relaxed, atoms and cell together. These energies come from a learned interatomic potential, not from DFT, and are for static structures at zero pressure.

Framework F2 was taken from state S633. In its cell of 42 atoms, Mo and Re share sites, which gives 1947792 arrangements. With the shared sites taken as alike it has space group P21/m, and 4 symmetry operations map the cell on itself. 1951 distinct ones were relaxed. A lattice cluster expansion proposed most of them, by importance sampling, but every energy is the potential's own.

The mean cell, in Å and degrees: a 4.430, b 4.429, c 47.617, α 92.6, β 90.0, γ 90.0
Its other atoms, in fractional coordinates:
Ba 0.327 0.830 0.002
Ba 0.329 0.757 0.869
Ba 0.330 0.687 0.734
Ba 0.826 0.365 0.070
Ba 0.828 0.294 0.936
Ba 0.829 0.223 0.802
The shared sites:
1 0.824 0.922 0.187
2 0.824 0.405 0.153
3 0.824 0.891 0.123
4 0.825 0.469 0.286
5 0.825 0.953 0.253
6 0.824 0.437 0.220
7 0.826 0.017 0.386
8 0.826 0.501 0.352
9 0.825 0.985 0.319
10 0.827 0.564 0.484
11 0.827 0.049 0.452
12 0.826 0.532 0.418
13 0.828 0.112 0.584
14 0.827 0.596 0.550
15 0.827 0.080 0.518
16 0.829 0.658 0.680
17 0.828 0.144 0.650
18 0.828 0.627 0.616
19 0.324 0.422 0.187
20 0.324 0.905 0.153
21 0.324 0.391 0.123
22 0.325 0.969 0.286
23 0.325 0.453 0.253
24 0.324 0.937 0.220
25 0.326 0.517 0.385
26 0.326 0.001 0.352
27 0.325 0.485 0.319
28 0.327 0.064 0.484
29 0.327 0.549 0.452
30 0.326 0.032 0.418
31 0.328 0.612 0.584
32 0.327 0.096 0.550
33 0.327 0.580 0.518
34 0.328 0.159 0.680
35 0.328 0.644 0.651
36 0.328 0.127 0.616

Each line gives the elements on the shared sites in that order, the space group before relaxing if it isn't P1, the number of arrangements that symmetry makes the same as this one, the relaxed volume in Å³/atom, and the energy in meV per atom above the lowest state of BaReMo5 that the search found. These are the 100 lowest of the 1951, in no order.

Mo Mo Mo Mo Mo Mo Re Mo Mo Mo Mo Mo Mo Mo Mo Re Re Mo Mo Re Re Mo Mo Mo Mo Mo Mo Mo Mo Mo Re Mo Mo Mo Mo Mo, Amm2, ×2, 22.25, +41.9
Mo Mo Re Mo Re Mo Mo Mo Mo Mo Mo Mo Mo Mo Re Mo Re Mo Mo Re Mo Mo Mo Mo Mo Mo Mo Mo Mo Mo Mo Mo Mo Re Mo Mo, Amm2, ×2, 22.26, +41.9
Mo Mo Re Mo Mo Re Mo Mo Mo Mo Re Mo Mo Mo Mo Mo Re Mo Mo Re Mo Mo Mo Mo Mo Mo Mo Mo Mo Mo Mo Mo Mo Re Mo Mo, Amm2, ×2, 22.25, +41.8
Mo Mo Mo Mo Mo Mo Mo Mo Mo Mo Mo Mo Mo Mo Re Re Re Mo Mo Re Re Mo Mo Mo Mo Mo Re Mo Mo Mo Mo Mo Mo Mo Mo Mo, Amm2, ×2, 22.24, +41.8
Mo Mo Re Mo Mo Re Mo Re Mo Mo Mo Mo Mo Mo Mo Re Re Mo Mo Re Mo Mo Mo Mo Mo Mo Mo Mo Mo Mo Mo Mo Mo Mo Mo Mo, Amm2, ×2, 22.26, +41.7
Mo Mo Mo Mo Mo Mo Mo Mo Re Mo Re Mo Mo Mo Mo Re Re Mo Mo Re Re Mo Mo Mo Mo Mo Mo Mo Mo Mo Mo Mo Mo Mo Mo Mo, Amm2, ×2, 22.24, +42.0
Mo Mo Re Mo Mo Mo Mo Mo Mo Mo Mo Re Mo Mo Mo Re Re Mo Mo Re Mo Mo Mo Mo Mo Mo Mo Mo Mo Mo Re Mo Mo Mo Mo Mo, Amm2, ×2, 22.25, +41.8
Mo Mo Re Mo Mo Re Mo Mo Mo Re Mo Mo Mo Mo Mo Re Re Mo Mo Re Mo Mo Mo Mo Mo Mo Mo Mo Mo Mo Mo Mo Mo Mo Mo Mo, Amm2, ×2, 22.25, +41.8
Mo Mo Mo Mo Mo Re Mo Mo Mo Mo Re Mo Mo Mo Mo Re Re Mo Mo Re Re Mo Mo Mo Mo Mo Mo Mo Mo Mo Mo Mo Mo Mo Mo Mo, Amm2, ×2, 22.26, +41.8
Mo Mo Re Mo Mo Mo Mo Mo Mo Mo Re Mo Mo Mo Mo Re Re Mo Mo Re Mo Re Mo Mo Mo Mo Mo Mo Mo Mo Mo Mo Mo Mo Mo Mo, Amm2, ×2, 22.24, +41.7
Mo Mo Re Mo Mo Re Mo Mo Mo Mo Mo Mo Mo Mo Mo Mo Re Mo Mo Re Mo Mo Mo Mo Mo Mo Mo Mo Mo Mo Re Mo Mo Re Mo Mo, P21/m, ×1, 22.27, +41.5
Mo Mo Mo Mo Mo Mo Mo Mo Mo Mo Mo Mo Mo Mo Re Re Re Mo Mo Re Re Mo Mo Mo Mo Mo Mo Mo Mo Mo Re Mo Mo Mo Mo Mo, Amm2, ×2, 22.26, +42.0
Mo Mo Re Mo Mo Mo Mo Mo Mo Mo Mo Mo Mo Mo Mo Re Re Mo Mo Re Mo Mo Mo Mo Re Mo Mo Mo Mo Mo Re Mo Mo Mo Mo Mo, Amm2, ×2, 22.24, +41.9
Mo Mo Mo Mo Mo Re Mo Mo Mo Mo Mo Mo Mo Mo Mo Re Re Mo Mo Re Re Mo Mo Mo Mo Mo Mo Mo Mo Mo Re Mo Mo Mo Mo Mo, P21/m, ×1, 22.26, +41.5
Mo Mo Mo Mo Mo Re Mo Mo Mo Mo Mo Mo Mo Mo Mo Re Re Mo Mo Re Re Mo Mo Mo Mo Mo Mo Mo Re Mo Mo Mo Mo Mo Mo Mo, Amm2, ×2, 22.25, +41.8
Mo Mo Mo Mo Mo Mo Mo Mo Mo Mo Mo Mo Mo Mo Mo Mo Re Mo Mo Re Re Mo Re Mo Mo Mo Mo Mo Mo Mo Re Mo Mo Re Mo Mo, Amm2, ×2, 22.25, +41.9
Mo Mo Re Mo Mo Mo Mo Mo Mo Mo Mo Mo Mo Mo Mo Mo Re Mo Mo Re Mo Mo Mo Mo Mo Mo Mo Re Mo Mo Re Mo Mo Re Mo Mo, Amm2, ×2, 22.25, +41.9
Mo Mo Mo Mo Mo Re Mo Mo Mo Mo Mo Mo Mo Mo Mo Re Re Mo Mo Re Re Mo Mo Mo Mo Mo Mo Mo Mo Mo Mo Mo Re Mo Mo Mo, Amm2, ×2, 22.25, +41.6
Mo Mo Mo Re Mo Mo Mo Mo Mo Mo Mo Mo Mo Mo Re Mo Re Mo Mo Re Re Mo Mo Mo Mo Mo Mo Mo Mo Mo Mo Mo Mo Re Mo Mo, Amm2, ×2, 22.25, +41.7
Mo Mo Mo Re Mo Mo Mo Mo Mo Mo Mo Mo Mo Mo Mo Mo Re Mo Mo Re Re Mo Mo Mo Mo Mo Mo Re Mo Mo Mo Mo Mo Re Mo Mo, Amm2, ×2, 22.25, +41.9
Mo Mo Re Mo Mo Re Mo Mo Mo Mo Mo Re Mo Mo Mo Mo Re Mo Mo Re Mo Mo Mo Mo Mo Mo Mo Mo Mo Mo Mo Mo Mo Re Mo Mo, Amm2, ×2, 22.26, +41.8
Mo Mo Re Mo Mo Re Mo Mo Mo Mo Mo Mo Mo Mo Mo Mo Re Mo Mo Re Mo Mo Mo Mo Mo Mo Mo Mo Mo Re Mo Mo Mo Re Mo Mo, Amm2, ×2, 22.24, +41.8
Mo Mo Re Mo Mo Mo Mo Mo Mo Mo Mo Mo Mo Mo Re Mo Re Mo Mo Re Mo Re Mo Mo Mo Mo Mo Mo Mo Mo Mo Mo Mo Re Mo Mo, P21/m, ×1, 22.24, +41.6
Mo Mo Re Mo Mo Re Mo Mo Mo Mo Mo Mo Mo Mo Mo Re Re Mo Mo Re Mo Mo Mo Mo Mo Mo Mo Mo Mo Mo Mo Re Mo Mo Mo Mo, Amm2, ×2, 22.27, +42.0
Mo Mo Re Mo Mo Re Re Mo Mo Mo Mo Mo Mo Mo Mo Re Re Mo Mo Re Mo Mo Mo Mo Mo Mo Mo Mo Mo Mo Mo Mo Mo Mo Mo Mo, Amm2, ×2, 22.27, +41.8
Mo Mo Re Mo Mo Mo Mo Mo Mo Mo Re Mo Mo Mo Mo Re Re Mo Mo Re Mo Mo Mo Mo Mo Mo Mo Mo Mo Mo Re Mo Mo Mo Mo Mo, Amm2, ×2, 22.25, +41.8
Mo Mo Mo Mo Mo Mo Mo Mo Mo Re Mo Mo Mo Mo Mo Re Re Mo Mo Re Re Mo Mo Mo Mo Mo Mo Mo Mo Mo Re Mo Mo Mo Mo Mo, Amm2, ×2, 22.25, +41.9
Mo Mo Re Mo Mo Re Mo Mo Mo Mo Mo Mo Mo Mo Mo Mo Re Mo Mo Re Mo Mo Mo Mo Mo Mo Mo Mo Mo Mo Mo Mo Re Re Mo Mo, Amm2, ×2, 22.27, +41.6
Mo Mo Re Mo Mo Mo Mo Mo Mo Mo Mo Mo Mo Mo Mo Re Re Mo Mo Re Mo Mo Mo Mo Mo Mo Re Mo Mo Mo Re Mo Mo Mo Mo Mo, Amm2, ×2, 22.24, +41.8
Mo Mo Re Re Mo Mo Mo Mo Mo Mo Mo Mo Mo Mo Mo Re Re Mo Mo Re Mo Mo Mo Mo Mo Mo Mo Re Mo Mo Mo Mo Mo Mo Mo Mo, Amm2, ×2, 22.23, +41.9
Mo Mo Mo Mo Mo Re Mo Mo Mo Mo Mo Re Mo Mo Mo Re Re Mo Mo Re Re Mo Mo Mo Mo Mo Mo Mo Mo Mo Mo Mo Mo Mo Mo Mo, Amm2, ×2, 22.26, +41.8
Mo Mo Re Mo Mo Mo Mo Mo Mo Mo Mo Mo Mo Mo Mo Re Re Mo Mo Re Mo Re Mo Mo Mo Mo Mo Mo Mo Re Mo Mo Mo Mo Mo Mo, Amm2, ×2, 22.25, +41.8
Mo Mo Mo Mo Mo Re Mo Mo Mo Mo Mo Mo Mo Mo Mo Re Re Mo Mo Re Re Mo Mo Mo Re Mo Mo Mo Mo Mo Mo Mo Mo Mo Mo Mo, Amm2, ×2, 22.25, +41.8
Mo Mo Re Mo Mo Re Mo Mo Mo Mo Mo Mo Mo Mo Mo Re Re Mo Mo Re Mo Mo Mo Mo Mo Mo Mo Re Mo Mo Mo Mo Mo Mo Mo Mo, Amm2, ×2, 22.25, +41.8
Mo Mo Re Mo Mo Re Mo Mo Mo Mo Mo Mo Mo Mo Re Re Re Mo Mo Re Mo Mo Mo Mo Mo Mo Mo Mo Mo Mo Mo Mo Mo Mo Mo Mo, Amm2, ×2, 22.26, +41.5
Mo Mo Mo Mo Mo Re Mo Mo Re Mo Mo Mo Mo Mo Mo Mo Re Mo Mo Re Re Mo Mo Mo Mo Mo Mo Mo Mo Mo Mo Mo Mo Re Mo Mo, Amm2, ×2, 22.25, +42.0
Mo Mo Mo Mo Mo Mo Mo Mo Mo Mo Mo Mo Mo Mo Mo Mo Re Mo Mo Re Re Re Mo Mo Mo Mo Mo Mo Mo Mo Mo Mo Re Re Mo Mo, Amm2, ×2, 22.24, +41.7
Mo Mo Re Mo Mo Mo Mo Mo Mo Mo Mo Mo Mo Mo Re Mo Re Mo Mo Re Mo Mo Re Mo Mo Mo Mo Mo Mo Mo Mo Mo Mo Re Mo Mo, Amm2, ×2, 22.24, +42.0
Mo Mo Re Mo Mo Mo Mo Mo Re Mo Mo Mo Mo Mo Re Re Re Mo Mo Re Mo Mo Mo Mo Mo Mo Mo Mo Mo Mo Mo Mo Mo Mo Mo Mo, Amm2, ×2, 22.25, +41.8
Mo Mo Mo Mo Mo Re Mo Mo Mo Mo Mo Mo Mo Mo Re Mo Re Mo Mo Re Re Mo Mo Mo Mo Mo Mo Mo Mo Mo Mo Mo Mo Re Mo Mo, Amm2, ×2, 22.26, +41.6
Mo Mo Mo Mo Mo Mo Mo Mo Mo Mo Mo Mo Mo Mo Mo Re Re Mo Mo Re Re Re Mo Mo Mo Mo Mo Mo Mo Mo Mo Re Mo Mo Mo Mo, Amm2, ×2, 22.23, +42.0
Mo Mo Re Re Mo Mo Mo Mo Mo Mo Mo Mo Mo Mo Mo Re Re Mo Mo Re Mo Mo Mo Mo Mo Mo Mo Mo Mo Mo Mo Re Mo Mo Mo Mo, Amm2, ×2, 22.24, +42.1
Mo Mo Mo Mo Mo Mo Mo Mo Mo Mo Mo Mo Mo Mo Mo Mo Re Mo Mo Re Re Re Mo Mo Mo Mo Mo Mo Mo Re Mo Mo Mo Re Mo Mo, Amm2, ×2, 22.22, +41.8
Mo Mo Re Mo Mo Mo Mo Mo Mo Mo Mo Mo Mo Mo Mo Re Re Mo Mo Re Mo Mo Mo Mo Mo Re Mo Mo Mo Mo Re Mo Mo Mo Mo Mo, Amm2, ×2, 22.26, +41.8
Mo Mo Re Mo Mo Mo Mo Mo Mo Mo Mo Mo Mo Mo Mo Re Re Mo Mo Re Mo Mo Mo Mo Mo Mo Mo Mo Re Mo Re Mo Mo Mo Mo Mo, Amm2, ×2, 22.25, +41.7
Mo Mo Mo Mo Mo Mo Mo Mo Mo Mo Mo Mo Mo Mo Re Re Re Mo Mo Re Re Mo Mo Mo Re Mo Mo Mo Mo Mo Mo Mo Mo Mo Mo Mo, Amm2, ×2, 22.25, +41.9
Mo Mo Re Re Mo Mo Mo Mo Mo Mo Mo Mo Mo Mo Mo Re Re Mo Mo Re Mo Mo Mo Mo Mo Mo Mo Mo Mo Mo Re Mo Mo Mo Mo Mo, Amm2, ×2, 22.25, +41.7
Mo Mo Mo Mo Mo Mo Mo Mo Mo Mo Mo Mo Mo Mo Mo Re Re Mo Mo Re Re Re Mo Mo Mo Mo Mo Mo Re Mo Mo Mo Mo Mo Mo Mo, Amm2, ×2, 22.24, +41.8
Mo Mo Re Mo Mo Mo Mo Mo Mo Mo Mo Mo Mo Mo Re Re Re Mo Mo Re Mo Mo Mo Mo Mo Mo Re Mo Mo Mo Mo Mo Mo Mo Mo Mo, Amm2, ×2, 22.25, +41.8
Mo Mo Mo Mo Mo Mo Mo Mo Mo Mo Mo Mo Mo Mo Mo Re Re Mo Mo Re Re Re Mo Mo Mo Mo Mo Mo Mo Mo Re Mo Mo Mo Mo Mo, Amm2, ×2, 22.26, +41.5
Mo Mo Mo Mo Mo Re Mo Mo Mo Mo Mo Mo Mo Mo Mo Mo Re Mo Mo Re Re Mo Mo Mo Mo Mo Re Mo Mo Mo Mo Mo Mo Re Mo Mo, Amm2, ×2, 22.25, +42.0
Mo Mo Re Mo Mo Mo Mo Mo Mo Mo Mo Re Mo Mo Mo Mo Re Mo Mo Re Mo Mo Mo Mo Mo Mo Mo Mo Mo Mo Re Mo Mo Re Mo Mo, Amm2, ×2, 22.25, +41.8
Mo Mo Re Mo Mo Re Mo Re Mo Mo Mo Mo Mo Mo Mo Mo Re Mo Mo Re Mo Mo Mo Mo Mo Mo Mo Mo Mo Mo Mo Mo Mo Re Mo Mo, Amm2, ×2, 22.25, +41.7
Mo Mo Re Mo Mo Mo Mo Mo Mo Mo Mo Mo Mo Mo Mo Mo Re Mo Mo Re Mo Mo Mo Mo Mo Mo Mo Mo Mo Re Re Mo Mo Re Mo Mo, Amm2, ×2, 22.25, +41.8
Mo Mo Mo Mo Re Mo Mo Mo Mo Mo Mo Mo Mo Mo Re Mo Re Mo Mo Re Re Mo Mo Mo Mo Mo Mo Mo Mo Mo Mo Mo Mo Re Mo Mo, Amm2, ×2, 22.24, +42.0
Mo Mo Mo Mo Mo Mo Mo Mo Re Mo Re Mo Mo Mo Mo Mo Re Mo Mo Re Re Mo Mo Mo Mo Mo Mo Mo Mo Mo Mo Mo Mo Re Mo Mo, Amm2, ×2, 22.25, +42.0
Mo Mo Re Mo Mo Mo Mo Mo Mo Mo Mo Mo Mo Mo Mo Mo Re Mo Mo Re Mo Re Mo Mo Mo Mo Mo Mo Mo Mo Re Mo Mo Re Mo Mo, Amm2, ×2, 22.26, +41.5
Mo Mo Mo Mo Mo Mo Mo Mo Mo Mo Mo Mo Mo Mo Re Mo Re Mo Mo Re Re Mo Mo Mo Mo Mo Re Mo Mo Mo Mo Mo Mo Re Mo Mo, Amm2, ×2, 22.25, +41.8
Mo Mo Mo Re Mo Mo Mo Mo Mo Mo Mo Mo Mo Mo Mo Mo Re Mo Mo Re Re Mo Mo Mo Mo Mo Mo Mo Re Mo Mo Mo Mo Re Mo Mo, Amm2, ×2, 22.23, +41.9
Mo Mo Re Mo Mo Re Mo Mo Mo Mo Re Mo Mo Mo Mo Re Re Mo Mo Re Mo Mo Mo Mo Mo Mo Mo Mo Mo Mo Mo Mo Mo Mo Mo Mo, Amm2, ×2, 22.26, +41.8
Mo Mo Re Mo Mo Mo Mo Mo Mo Mo Mo Mo Mo Mo Mo Mo Re Mo Mo Re Mo Re Mo Mo Mo Mo Mo Mo Re Mo Mo Mo Mo Re Mo Mo, Amm2, ×2, 22.25, +41.8
Mo Mo Mo Mo Mo Re Mo Mo Mo Re Mo Mo Mo Mo Mo Re Re Mo Mo Re Re Mo Mo Mo Mo Mo Mo Mo Mo Mo Mo Mo Mo Mo Mo Mo, Amm2, ×2, 22.25, +41.8
Mo Mo Mo Mo Mo Re Mo Re Mo Mo Mo Mo Mo Mo Mo Re Re Mo Mo Re Re Mo Mo Mo Mo Mo Mo Mo Mo Mo Mo Mo Mo Mo Mo Mo, Amm2, ×2, 22.26, +41.7
Mo Mo Re Mo Mo Mo Mo Mo Re Mo Re Mo Mo Mo Mo Re Re Mo Mo Re Mo Mo Mo Mo Mo Mo Mo Mo Mo Mo Mo Mo Mo Mo Mo Mo, Amm2, ×2, 22.24, +42.0
Mo Mo Re Mo Re Mo Mo Mo Mo Mo Mo Mo Mo Mo Re Re Re Mo Mo Re Mo Mo Mo Mo Mo Mo Mo Mo Mo Mo Mo Mo Mo Mo Mo Mo, Amm2, ×2, 22.25, +41.9
Mo Mo Re Mo Mo Re Mo Mo Mo Mo Mo Mo Mo Mo Mo Re Re Mo Mo Re Mo Mo Mo Mo Mo Mo Re Mo Mo Mo Mo Mo Mo Mo Mo Mo, Amm2, ×2, 22.25, +42.0
Mo Mo Mo Mo Mo Mo Mo Mo Mo Mo Mo Mo Mo Mo Mo Re Re Mo Mo Re Re Mo Mo Mo Mo Mo Re Mo Mo Mo Mo Mo Re Mo Mo Mo, Amm2, ×2, 22.25, +41.9
Mo Mo Mo Mo Mo Mo Mo Mo Mo Mo Mo Mo Mo Mo Mo Re Re Mo Mo Re Re Mo Re Mo Mo Mo Mo Mo Mo Mo Re Mo Mo Mo Mo Mo, Amm2, ×2, 22.27, +41.9
Mo Mo Re Mo Mo Re Mo Mo Mo Mo Mo Mo Mo Mo Mo Re Re Mo Mo Re Mo Mo Mo Mo Mo Re Mo Mo Mo Mo Mo Mo Mo Mo Mo Mo, Amm2, ×2, 22.26, +41.8
Mo Mo Mo Mo Mo Mo Mo Mo Mo Mo Mo Mo Mo Mo Mo Mo Re Mo Mo Re Re Mo Mo Mo Mo Mo Mo Re Mo Mo Re Mo Mo Re Mo Mo, Amm2, ×2, 22.24, +42.0
Mo Mo Re Mo Mo Mo Mo Mo Re Mo Mo Mo Mo Mo Mo Re Re Mo Mo Re Mo Mo Mo Mo Mo Mo Mo Mo Mo Mo Re Mo Mo Mo Mo Mo, Amm2, ×2, 22.25, +41.8
Mo Mo Re Mo Mo Re Mo Mo Mo Mo Mo Mo Mo Mo Mo Re Re Mo Mo Re Mo Mo Mo Mo Mo Mo Mo Mo Mo Mo Re Mo Mo Mo Mo Mo, Amm2, ×2, 22.27, +41.5
Mo Mo Mo Re Mo Mo Mo Mo Mo Mo Re Mo Mo Mo Mo Mo Re Mo Mo Re Re Mo Mo Mo Mo Mo Mo Mo Mo Mo Mo Mo Mo Re Mo Mo, Amm2, ×2, 22.25, +41.9
Mo Mo Re Mo Mo Re Mo Mo Mo Mo Mo Mo Mo Mo Mo Re Re Mo Mo Re Mo Mo Mo Mo Mo Mo Mo Mo Re Mo Mo Mo Mo Mo Mo Mo, Amm2, ×2, 22.25, +41.8
Mo Mo Re Mo Mo Mo Mo Mo Mo Mo Mo Mo Mo Mo Mo Mo Re Mo Mo Re Mo Mo Mo Mo Re Mo Mo Mo Mo Mo Mo Mo Re Re Mo Mo, Amm2, ×2, 22.24, +41.9
Mo Mo Re Mo Mo Mo Mo Mo Mo Mo Mo Mo Mo Mo Mo Mo Re Mo Mo Re Mo Mo Mo Mo Mo Mo Re Mo Re Mo Mo Mo Mo Re Mo Mo, Amm2, ×2, 22.23, +42.0
Mo Mo Mo Mo Mo Re Mo Mo Mo Mo Mo Mo Mo Mo Mo Mo Re Mo Mo Re Re Mo Mo Mo Mo Mo Mo Mo Mo Re Mo Mo Mo Re Mo Mo, Amm2, ×2, 22.26, +41.9
Mo Mo Mo Mo Mo Re Mo Mo Mo Mo Mo Mo Mo Mo Mo Re Re Mo Mo Re Re Mo Mo Mo Mo Mo Mo Mo Mo Mo Mo Re Mo Mo Mo Mo, Amm2, ×2, 22.25, +41.9
Mo Mo Mo Mo Mo Re Re Mo Mo Mo Mo Mo Mo Mo Mo Re Re Mo Mo Re Re Mo Mo Mo Mo Mo Mo Mo Mo Mo Mo Mo Mo Mo Mo Mo, Amm2, ×2, 22.24, +41.8
Mo Mo Re Mo Mo Mo Mo Mo Mo Mo Mo Mo Mo Mo Mo Mo Re Mo Mo Re Mo Mo Re Mo Mo Mo Mo Mo Mo Mo Mo Mo Re Re Mo Mo, Amm2, ×2, 22.25, +42.1
Mo Mo Re Mo Mo Mo Mo Mo Mo Mo Mo Mo Mo Mo Mo Mo Re Mo Mo Re Mo Mo Mo Mo Mo Mo Re Mo Mo Mo Re Mo Mo Re Mo Mo, Amm2, ×2, 22.26, +41.8
Mo Mo Mo Mo Mo Mo Mo Mo Mo Mo Mo Mo Mo Mo Re Mo Re Mo Mo Re Re Re Mo Mo Mo Mo Mo Mo Mo Mo Mo Mo Mo Re Mo Mo, Amm2, ×2, 22.24, +41.6
Mo Mo Re Mo Mo Mo Re Mo Mo Mo Mo Mo Mo Mo Re Mo Re Mo Mo Re Mo Mo Mo Mo Mo Mo Mo Mo Mo Mo Mo Mo Mo Re Mo Mo, Amm2, ×2, 22.24, +41.8
Mo Mo Re Mo Mo Re Mo Mo Mo Mo Mo Mo Mo Mo Mo Re Re Mo Mo Re Mo Re Mo Mo Mo Mo Mo Mo Mo Mo Mo Mo Mo Mo Mo Mo, Amm2, ×2, 22.24, +42.0
Mo Mo Re Mo Mo Re Mo Mo Mo Mo Mo Mo Mo Mo Mo Re Re Mo Mo Re Mo Mo Mo Mo Mo Mo Mo Mo Mo Mo Mo Mo Re Mo Mo Mo, Amm2, ×2, 22.24, +41.7
Mo Mo Re Re Mo Mo Mo Mo Mo Mo Mo Mo Mo Re Mo Re Re Mo Mo Re Mo Mo Mo Mo Mo Mo Mo Mo Mo Mo Mo Mo Mo Mo Mo Mo, Amm2, ×2, 22.25, +42.0
Mo Mo Mo Mo Mo Mo Mo Mo Mo Mo Mo Mo Mo Mo Mo Re Re Mo Mo Re Re Mo Re Mo Mo Mo Mo Mo Mo Mo Mo Mo Re Mo Mo Mo, Amm2, ×2, 22.23, +42.0
Mo Mo Re Mo Mo Mo Mo Mo Mo Mo Mo Mo Mo Mo Mo Re Re Mo Mo Re Mo Re Mo Mo Mo Mo Mo Re Mo Mo Mo Mo Mo Mo Mo Mo, Amm2, ×2, 22.23, +41.8
Mo Mo Mo Re Mo Mo Mo Mo Mo Mo Mo Mo Mo Mo Re Re Re Mo Mo Re Re Mo Mo Mo Mo Mo Mo Mo Mo Mo Mo Mo Mo Mo Mo Mo, Amm2, ×2, 22.24, +41.7
Mo Mo Re Mo Mo Re Mo Mo Mo Mo Mo Re Mo Mo Mo Re Re Mo Mo Re Mo Mo Mo Mo Mo Mo Mo Mo Mo Mo Mo Mo Mo Mo Mo Mo, Amm2, ×2, 22.25, +41.8
Mo Mo Mo Mo Mo Mo Mo Mo Mo Mo Re Mo Mo Mo Mo Re Re Mo Mo Re Re Mo Mo Mo Mo Mo Mo Mo Mo Mo Re Mo Mo Mo Mo Mo, Amm2, ×2, 22.25, +41.8
Mo Mo Mo Mo Mo Mo Mo Mo Mo Mo Mo Re Mo Mo Re Mo Re Mo Mo Re Re Mo Mo Mo Mo Mo Mo Mo Mo Mo Mo Mo Mo Re Mo Mo, Amm2, ×2, 22.25, +42.1
Mo Mo Mo Mo Mo Re Mo Mo Mo Mo Mo Mo Mo Mo Mo Mo Re Mo Mo Re Re Re Mo Mo Mo Mo Mo Mo Mo Mo Mo Mo Mo Re Mo Mo, Amm2, ×2, 22.26, +42.0
Mo Mo Mo Mo Mo Mo Mo Mo Re Mo Mo Mo Mo Mo Re Re Re Mo Mo Re Re Mo Mo Mo Mo Mo Mo Mo Mo Mo Mo Mo Mo Mo Mo Mo, Amm2, ×2, 22.25, +41.8
Mo Mo Re Mo Mo Mo Mo Mo Mo Mo Mo Mo Mo Mo Mo Mo Re Mo Mo Re Mo Re Mo Mo Mo Mo Mo Mo Mo Mo Mo Mo Re Re Mo Mo, Amm2, ×2, 22.24, +41.7
Mo Mo Mo Mo Mo Mo Mo Mo Mo Mo Mo Mo Mo Mo Re Mo Re Mo Mo Re Re Mo Re Mo Mo Mo Mo Mo Mo Mo Mo Mo Mo Re Mo Mo, Amm2, ×2, 22.25, +41.9
Mo Mo Mo Mo Mo Re Mo Mo Mo Mo Mo Mo Mo Mo Mo Re Re Mo Mo Re Re Mo Mo Mo Mo Mo Mo Re Mo Mo Mo Mo Mo Mo Mo Mo, Amm2, ×2, 22.25, +41.8
Mo Mo Re Re Mo Mo Mo Mo Mo Mo Mo Mo Mo Mo Mo Re Re Mo Mo Re Mo Mo Mo Mo Mo Mo Mo Mo Mo Mo Mo Mo Re Mo Mo Mo, Amm2, ×2, 22.25, +41.8
Mo Mo Mo Mo Mo Re Mo Mo Re Mo Mo Mo Mo Mo Mo Re Re Mo Mo Re Re Mo Mo Mo Mo Mo Mo Mo Mo Mo Mo Mo Mo Mo Mo Mo, Amm2, ×2, 22.26, +42.0
Mo Mo Re Mo Mo Mo Mo Mo Mo Mo Mo Re Mo Mo Mo Mo Re Mo Mo Re Mo Re Mo Mo Mo Mo Mo Mo Mo Mo Mo Mo Mo Re Mo Mo, Amm2, ×2, 22.23, +41.9

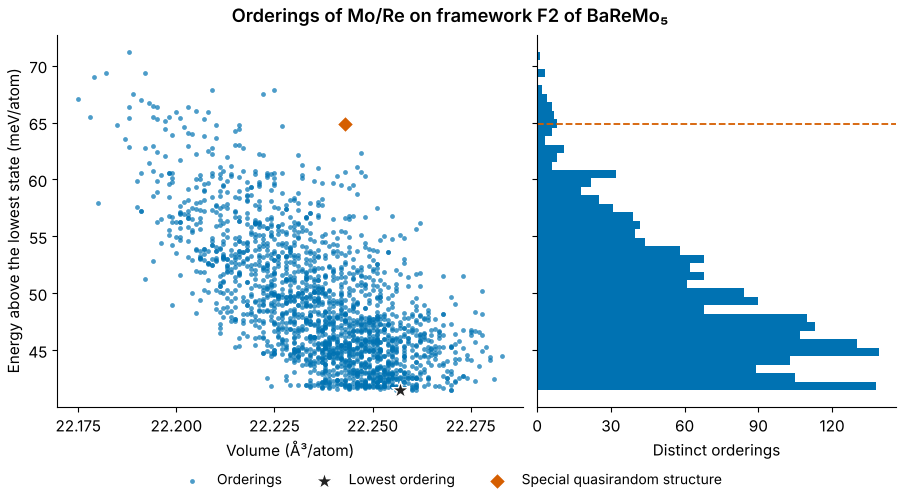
A sample of 1,951 orderings of Mo/Re in the 42-atom cell of framework F2, weighted towards low energies, lies from +41.5 to +71.2 meV/atom once relaxed. The special quasirandom structure lies at +64.9.
